# The electronic structure of Ca3Sc2Cr2S3F18, state by state (part 2 of 2)

The nominal charges in Ca3Sc2Cr2S3F18 are Ca +2, Sc +3, Cr +6, S -2 and F -1. A search with a learned interatomic potential found its low states, of which a few were chosen to stand for the rest. The states were relaxed in DFT (VASP 6.6.1, r²SCAN+rVV10, PAW, a cutoff of 600 eV, no spin-orbit coupling and no U), keeping their symmetry. They were picked by the potential's energies, as the lowest states of the close polymorphs and of some unlike ones, with samples of the orderings, so some low states are left out. The relaxations used a coarser k-mesh than the final energies and bands. Spins started parallel, so other magnetic orders weren't tried here. A structure is given by its space group, its conventional cell in Å and degrees, and one atom of each site, with its Wyckoff position and fractional coordinates. Wave vectors and meshes refer to the primitive cell that was calculated, which isn't always the one printed. An atom's neighbours are those within 1.2 times the distance of its nearest, with each distance scaled by the two atoms' covalent radii, and any within the sum of those radii.

F2-101, an ordering of polymorph F2, has 56 atoms in the cell that was calculated.
Its relaxation, from the learned potential's structure, with the volume in Å³/atom, the pressure in GPa, the largest force in eV/Å and the energy in meV/atom above the last step's:
14.838 +0.16 5.799 +204.04
14.543 +0.77 5.779 +193.79
14.345 +1.23 5.266 +148.39
14.204 +1.31 4.643 +115.40
14.220 +1.31 4.029 +84.82
14.167 +1.37 2.916 +56.83
14.173 +1.12 1.901 +37.70
14.281 +0.67 1.251 +25.16
14.181 +0.76 1.181 +18.52
14.118 +0.65 1.034 +13.33
14.143 +0.49 1.190 +12.37
14.151 -0.33 1.004 +10.16
14.109 -0.26 0.641 +8.36
14.187 -0.07 0.597 +6.82
14.082 +0.06 0.712 +8.14
14.125 -0.11 0.483 +4.85
13.986 +0.29 1.078 +5.84
14.144 -0.40 0.570 +4.24
14.049 -0.13 0.448 +3.80
13.931 +0.66 0.531 +3.71
14.061 +0.11 0.926 +3.69
14.118 -0.13 0.500 +3.52
14.046 -0.30 0.687 +4.25
14.118 -0.12 0.502 +3.46
13.837 +0.87 0.502 +3.64
14.084 -0.07 0.353 +0.89
14.054 +0.05 0.083 +0.16
14.060 -0.04 0.133 +0.12
14.060 +0.01 0.067 +0.07
14.064 -0.05 0.065 +0.04
14.053 -0.03 0.024 0.00
Relaxed:
P1; a 5.954, b 11.053, c 12.207, α 84.0, β 84.8, γ 81.1
Ca 0.169 0.073 0.168
Ca 0.652 0.225 0.022
Ca 0.567 0.283 0.731
Ca 0.297 0.725 0.228
Ca 0.891 0.179 0.429
Ca 0.368 0.329 0.278
Sc 0.915 0.869 0.021
Sc 0.863 0.520 0.116
Sc 0.688 0.885 0.332
Sc 0.110 0.420 0.570
Cr 0.414 0.025 0.868
Cr 0.439 0.083 0.558
Cr 0.096 0.337 0.888
Cr 0.616 0.535 0.405
S 0.944 0.731 0.603
S 0.396 0.667 0.883
S 0.597 0.730 0.631
S 0.053 0.707 0.849
S 0.030 0.838 0.715
S 0.551 0.586 0.749
F 0.035 0.251 0.026
F 0.398 0.077 0.009
F 0.954 0.482 0.955
F 0.597 0.940 0.490
F 0.500 0.161 0.415
F 0.172 0.444 0.147
F 0.658 0.363 0.402
F 0.127 0.339 0.435
F 0.150 0.945 0.900
F 0.641 0.892 0.923
F 0.843 0.343 0.622
F 0.868 0.540 0.492
F 0.479 0.170 0.181
F 0.670 0.384 0.137
F 0.393 0.507 0.531
F 0.371 0.533 0.316
F 0.173 0.416 0.738
F 0.547 0.713 0.376
F 0.363 0.927 0.292
F 0.807 0.320 0.852
F 0.870 0.023 0.308
F 0.397 0.348 0.914
F 0.712 0.859 0.166
F 0.226 0.184 0.824
F 0.976 0.772 0.335
F 0.661 0.115 0.841
F 0.157 0.055 0.521
F 0.060 0.228 0.268
F 0.578 0.641 0.109
F 0.710 0.130 0.599
F 0.014 0.685 0.089
F 0.416 0.002 0.710
F 0.185 0.878 0.109
F 0.868 0.045 0.056
F 0.828 0.542 0.281
F 0.313 0.247 0.608
Ca has 7 or 8 F at 2.16–2.62 Å; Sc has 6 or 7 S/F at 1.94–2.88 Å; Cr has 6 F at 1.86–2.00 Å; S–S contacts of 2.03–2.09 Å.
By those neighbours, the Ca polyhedra share corners, edges and faces with one another and form a three-dimensional network; the Sc polyhedra share corners with one another and form isolated groups; the Cr polyhedra share corners with one another and form isolated groups. All the bonds between cations and anions together form isolated groups and a three-dimensional network.

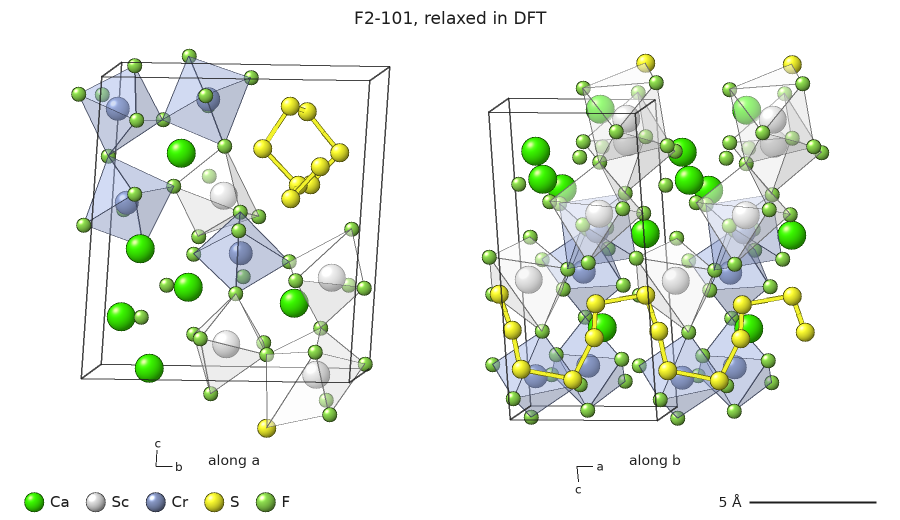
F2-101, relaxed in DFT, seen along a (left) and along b (right), with its conventional cell outlined. Polyhedra are drawn round Sc and Cr, and the bonds of Ca are left out.

Volume 14.05 Å³/atom. Energy +12.6 meV/atom above DFT's lowest, where the learned potential had +16.0 above its own lowest of these.
On the final k-mesh, 4×2×2, the largest force is 0.051 eV/Å.
The gap is 2.30 eV, and direct to within 0.005 eV.
The valence top lies at k = (0.000, 0.500, 0.000) in the calculated cell's axes in the up spin, and is 86% S p, 8% F p and 3% Cr d. Its inverse masses along x, y and z are 0.84, 0.01 and 0.05 per electron mass.
The conduction bottom lies at k = (0.500, 0.500, 0.000) in the calculated cell's axes in the up spin, and is 83% Cr d and 11% F p. Its inverse masses along x, y and z are 0.06, 0.12 and 0.05 per electron mass.
The net moment's size is 12.00 μB for the 56 atoms, with Cr 2.68 in the atoms' spheres.
The relaxation and the bands in r²SCAN+rVV10 took 17870 s on 16 CPU cores (AMD EPYC), not counting earlier runs of it.
The density of states per eV and atom, smeared by 0.1 eV, against the energy in eV from the valence top. An orbital's share counts only what lies in the atoms' spheres. Energies with no states are left out. Columns: total, Cr d, Sc d, Ca d, S p, F p, up, down.
-7.2: 0.02 0.00 0.00 0.00 0.00 0.01 0.02 0.00
-7.0: 0.16 0.01 0.00 0.00 0.00 0.11 0.11 0.05
-6.8: 0.25 0.01 0.00 0.00 0.00 0.17 0.12 0.13
-6.6: 0.36 0.02 0.00 0.00 0.01 0.23 0.23 0.13
-6.4: 0.68 0.05 0.01 0.00 0.02 0.41 0.42 0.26
-6.2: 0.79 0.06 0.01 0.00 0.02 0.49 0.42 0.37
-6.0: 0.92 0.05 0.01 0.00 0.01 0.59 0.46 0.46
-5.8: 1.03 0.04 0.01 0.01 0.01 0.69 0.50 0.52
-5.6: 0.99 0.04 0.01 0.01 0.01 0.66 0.46 0.53
-5.4: 0.91 0.03 0.01 0.01 0.01 0.61 0.43 0.48
-5.2: 1.07 0.02 0.02 0.01 0.01 0.73 0.54 0.53
-5.0: 1.02 0.02 0.01 0.01 0.01 0.70 0.49 0.53
-4.8: 1.11 0.01 0.02 0.01 0.02 0.79 0.55 0.57
-4.6: 1.15 0.01 0.01 0.01 0.02 0.83 0.58 0.57
-4.4: 1.09 0.01 0.01 0.01 0.01 0.81 0.55 0.55
-4.2: 1.21 0.01 0.01 0.01 0.02 0.91 0.62 0.59
-4.0: 1.41 0.01 0.01 0.01 0.02 1.08 0.71 0.70
-3.8: 1.49 0.01 0.00 0.01 0.02 1.16 0.75 0.74
-3.6: 1.39 0.01 0.00 0.01 0.02 1.09 0.67 0.72
-3.4: 1.13 0.01 0.00 0.01 0.02 0.87 0.53 0.59
-3.2: 1.03 0.00 0.00 0.01 0.02 0.78 0.49 0.55
-3.0: 0.77 0.00 0.00 0.00 0.02 0.58 0.36 0.42
-2.8: 0.34 0.00 0.00 0.00 0.00 0.27 0.16 0.18
-2.6: 0.02 0.00 0.00 0.00 0.00 0.01 0.01 0.01
-2.4: 0.01 0.00 0.00 0.00 0.00 0.00 0.01 0.00
-2.2: 0.07 0.00 0.00 0.00 0.02 0.01 0.04 0.03
-2.0: 0.06 0.00 0.00 0.00 0.01 0.01 0.03 0.03
-1.8: 0.13 0.00 0.00 0.00 0.03 0.01 0.07 0.06
-1.6: 0.07 0.00 0.00 0.00 0.02 0.00 0.03 0.04
-1.4: 0.02 0.00 0.00 0.00 0.00 0.00 0.02 0.01
-1.2: 0.21 0.13 0.00 0.00 0.01 0.03 0.19 0.02
-1.0: 0.51 0.30 0.00 0.00 0.03 0.07 0.45 0.05
-0.8: 0.44 0.23 0.00 0.00 0.04 0.06 0.37 0.07
-0.6: 0.21 0.12 0.00 0.00 0.02 0.03 0.18 0.02
-0.4: 0.15 0.03 0.00 0.00 0.03 0.01 0.09 0.06
-0.2: 0.21 0.00 0.00 0.00 0.06 0.01 0.11 0.10
0.0: 0.05 0.00 0.00 0.00 0.02 0.00 0.03 0.03
2.2: 0.04 0.03 0.00 0.00 0.00 0.00 0.04 0.00
2.4: 0.06 0.05 0.00 0.00 0.00 0.01 0.06 0.00
2.6: 0.13 0.10 0.00 0.00 0.00 0.02 0.13 0.00
2.8: 0.16 0.11 0.00 0.00 0.00 0.02 0.16 0.00
3.0: 0.19 0.10 0.01 0.00 0.01 0.02 0.16 0.04
3.2: 0.35 0.13 0.02 0.00 0.04 0.02 0.16 0.19
3.4: 0.54 0.33 0.03 0.00 0.02 0.03 0.11 0.43
3.6: 0.54 0.35 0.04 0.00 0.01 0.04 0.09 0.45
3.8: 0.57 0.23 0.15 0.00 0.02 0.04 0.17 0.40
4.0: 0.61 0.16 0.25 0.00 0.02 0.04 0.24 0.37
4.2: 0.62 0.13 0.24 0.00 0.03 0.04 0.21 0.41
4.4: 0.65 0.09 0.27 0.00 0.05 0.04 0.28 0.36
4.6: 0.59 0.06 0.25 0.00 0.04 0.04 0.25 0.33
4.8: 0.53 0.07 0.24 0.00 0.03 0.04 0.21 0.32
5.0: 0.14 0.02 0.07 0.00 0.01 0.01 0.05 0.09
5.2: 0.01 0.00 0.01 0.00 0.00 0.00 0.01 0.00
5.4: 0.17 0.00 0.12 0.00 0.00 0.01 0.12 0.06
5.6: 0.18 0.01 0.12 0.00 0.00 0.02 0.06 0.12
5.8: 0.14 0.00 0.09 0.00 0.00 0.01 0.08 0.06
6.0: 0.24 0.00 0.15 0.01 0.00 0.02 0.13 0.11
6.2: 0.24 0.00 0.13 0.01 0.00 0.02 0.11 0.13
6.4: 0.30 0.00 0.15 0.02 0.00 0.02 0.15 0.14
6.6: 0.30 0.00 0.09 0.07 0.00 0.02 0.15 0.15
6.8: 0.42 0.00 0.06 0.17 0.00 0.03 0.21 0.21
7.0: 0.48 0.00 0.03 0.24 0.00 0.03 0.24 0.24
7.2: 0.58 0.00 0.02 0.32 0.00 0.03 0.29 0.29
7.4: 0.47 0.00 0.02 0.25 0.00 0.03 0.23 0.23
7.6: 0.53 0.00 0.01 0.30 0.00 0.03 0.27 0.26
7.8: 0.49 0.00 0.01 0.28 0.00 0.03 0.25 0.24
8.0: 0.37 0.00 0.01 0.21 0.00 0.02 0.17 0.20
8.2: 0.23 0.00 0.00 0.12 0.00 0.01 0.11 0.12

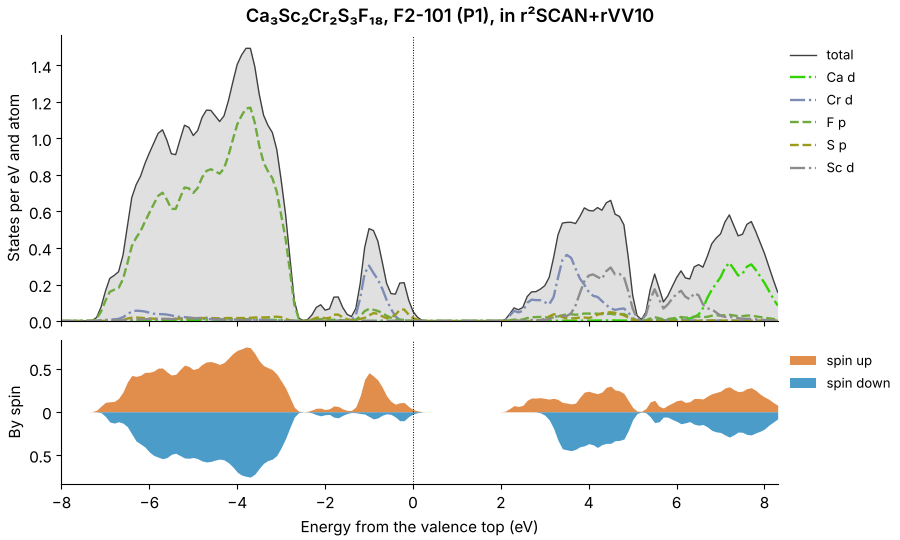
Density of states of F2-101, smeared by 0.1 eV. The gap on the k-mesh is 2.30 eV. The valence top has most weight on S p, and the conduction bottom on Cr d. No bands along a path were calculated for this cell of 56 atoms.

F2-29, an ordering of polymorph F2, has 56 atoms in the cell that was calculated.
Its relaxation, from the learned potential's structure, with the volume in Å³/atom, the pressure in GPa, the largest force in eV/Å and the energy in meV/atom above the last step's:
13.884 +1.12 1.719 +8.17
14.164 +0.28 1.684 +8.31
13.906 +0.69 0.833 +2.13
14.039 -0.11 0.195 +0.78
14.061 -0.11 0.219 +0.35
14.015 +0.03 0.164 +0.18
14.013 +0.14 0.136 +0.32
14.046 -0.10 0.051 +0.05
14.024 +0.04 0.098 +0.09
14.015 +0.04 0.020 0.00
Relaxed:
P1; a 5.973, b 11.063, c 12.090, α 84.6, β 86.6, γ 81.1
Ca 0.173 0.077 0.166
Ca 0.657 0.233 0.021
Ca 0.561 0.295 0.722
Ca 0.308 0.699 0.222
Ca 0.866 0.171 0.425
Ca 0.654 0.526 0.428
Sc 0.411 0.021 0.867
Sc 0.921 0.865 0.031
Sc 0.700 0.882 0.329
Sc 0.339 0.335 0.289
Cr 0.416 0.078 0.553
Cr 0.881 0.522 0.118
Cr 0.091 0.344 0.890
Cr 0.121 0.393 0.578
S 0.926 0.750 0.602
S 0.390 0.690 0.874
S 0.588 0.720 0.617
S 0.047 0.712 0.848
S 0.969 0.855 0.723
S 0.556 0.592 0.751
F 0.040 0.250 0.024
F 0.410 0.085 0.016
F 0.961 0.490 0.961
F 0.601 0.946 0.484
F 0.453 0.167 0.413
F 0.181 0.429 0.153
F 0.645 0.342 0.361
F 0.116 0.344 0.432
F 0.128 0.949 0.910
F 0.652 0.890 0.933
F 0.834 0.342 0.599
F 0.972 0.540 0.517
F 0.477 0.210 0.187
F 0.712 0.391 0.130
F 0.416 0.437 0.561
F 0.346 0.517 0.320
F 0.148 0.419 0.736
F 0.546 0.726 0.360
F 0.393 0.963 0.288
F 0.799 0.330 0.850
F 0.869 0.028 0.302
F 0.393 0.356 0.913
F 0.711 0.849 0.164
F 0.213 0.191 0.828
F 0.000 0.776 0.330
F 0.654 0.126 0.836
F 0.137 0.043 0.516
F 0.084 0.229 0.277
F 0.603 0.628 0.100
F 0.682 0.136 0.595
F 0.032 0.674 0.094
F 0.405 0.996 0.702
F 0.196 0.873 0.118
F 0.863 0.044 0.066
F 0.854 0.544 0.270
F 0.270 0.227 0.620
Ca has 6 to 8 F at 2.20–2.63 Å (uncounted ones from 2.72); Sc has 6 or 7 F at 1.98–2.32 Å; Cr has 6 F at 1.84–2.02 Å; S–S contacts of 2.01–2.09 Å.
By those neighbours, the Ca polyhedra share corners, edges and faces with one another and form a three-dimensional network; the Sc polyhedra share corners with one another and form isolated groups and chains; the Cr polyhedra share corners with one another and form isolated groups. All the bonds between cations and anions together form isolated groups and a three-dimensional network.

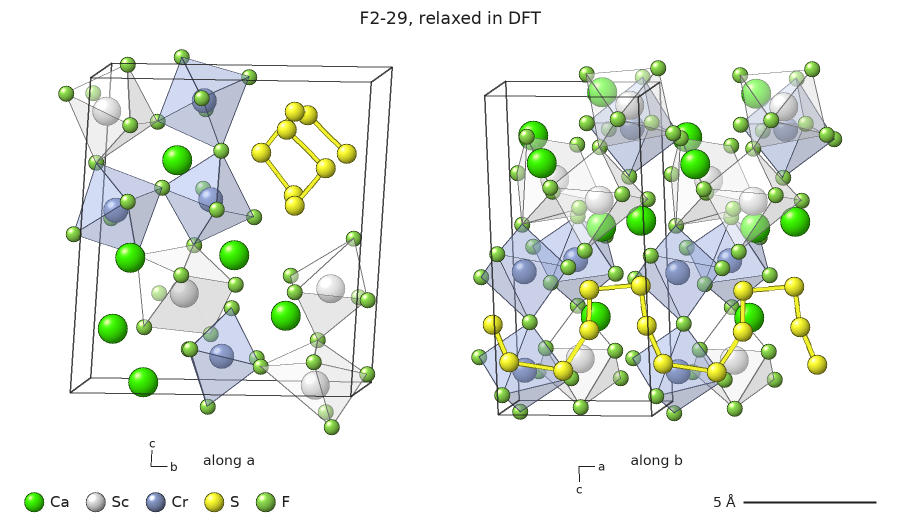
F2-29, relaxed in DFT, seen along a (left) and along b (right), with its conventional cell outlined. Polyhedra are drawn round Sc and Cr, and the bonds of Ca are left out.

Volume 14.02 Å³/atom. Energy +8.4 meV/atom above DFT's lowest, where the learned potential had +11.1 above its own lowest of these.
On the final k-mesh, 4×2×2, the largest force is 0.030 eV/Å.
The gap is 2.57 eV, and direct to within 0.005 eV.
The valence top lies at k = (0.000, 0.500, 0.000) in the calculated cell's axes in the up spin, and is 57% S p, 27% Cr d and 15% F p. Its inverse masses along x, y and z are 0.74, 0.01 and 0.08 per electron mass.
The conduction bottom lies at k = (0.500, 0.500, 0.000) in the calculated cell's axes in the up spin, and is 83% Cr d and 11% F p. Its inverse masses along x, y and z are 0.03, 0.01 and 0.07 per electron mass.
The net moment's size is 12.00 μB for the 56 atoms, with Cr 2.68 to 2.69 in the atoms' spheres.
The relaxation and the bands in r²SCAN+rVV10 took 20824 s on 16 CPU cores (Intel(R) Xeon(R) Processor), not counting earlier runs of it.
The density of states per eV and atom, smeared by 0.1 eV, against the energy in eV from the valence top. An orbital's share counts only what lies in the atoms' spheres. Energies with no states are left out. Columns: total, Sc d, Cr d, Ca d, S p, F p, up, down.
-7.2: 0.06 0.00 0.00 0.00 0.00 0.04 0.05 0.01
-7.0: 0.12 0.00 0.01 0.00 0.00 0.08 0.05 0.07
-6.8: 0.13 0.00 0.01 0.00 0.00 0.09 0.07 0.06
-6.6: 0.17 0.00 0.01 0.00 0.00 0.10 0.10 0.06
-6.4: 0.36 0.00 0.02 0.00 0.01 0.21 0.24 0.12
-6.2: 0.66 0.01 0.04 0.00 0.02 0.40 0.35 0.31
-6.0: 0.68 0.01 0.03 0.00 0.01 0.44 0.32 0.36
-5.8: 0.75 0.01 0.03 0.00 0.01 0.49 0.39 0.36
-5.6: 0.89 0.02 0.03 0.00 0.01 0.59 0.46 0.43
-5.4: 1.00 0.01 0.03 0.01 0.01 0.67 0.49 0.52
-5.2: 1.14 0.02 0.03 0.01 0.01 0.76 0.58 0.56
-5.0: 1.09 0.01 0.02 0.01 0.01 0.74 0.53 0.56
-4.8: 1.06 0.01 0.02 0.01 0.01 0.74 0.52 0.54
-4.6: 1.16 0.01 0.02 0.01 0.01 0.82 0.58 0.58
-4.4: 1.24 0.01 0.02 0.01 0.02 0.89 0.61 0.62
-4.2: 1.30 0.01 0.01 0.01 0.02 0.96 0.65 0.66
-4.0: 1.32 0.01 0.01 0.01 0.02 0.99 0.67 0.65
-3.8: 1.38 0.01 0.01 0.01 0.02 1.05 0.69 0.69
-3.6: 1.35 0.00 0.01 0.01 0.02 1.04 0.68 0.68
-3.4: 1.34 0.00 0.01 0.01 0.02 1.05 0.68 0.67
-3.2: 1.12 0.00 0.01 0.00 0.02 0.87 0.51 0.61
-3.0: 0.82 0.00 0.00 0.00 0.02 0.63 0.39 0.43
-2.8: 0.68 0.00 0.00 0.00 0.01 0.52 0.33 0.35
-2.6: 0.39 0.00 0.00 0.00 0.00 0.32 0.18 0.21
-2.4: 0.12 0.00 0.00 0.00 0.00 0.10 0.04 0.09
-2.2: 0.03 0.00 0.00 0.00 0.00 0.01 0.01 0.01
-2.0: 0.09 0.00 0.00 0.00 0.02 0.01 0.05 0.04
-1.8: 0.06 0.00 0.00 0.00 0.02 0.01 0.03 0.03
-1.6: 0.14 0.00 0.00 0.00 0.04 0.01 0.07 0.07
-1.4: 0.05 0.00 0.00 0.00 0.01 0.00 0.02 0.03
-1.2: 0.03 0.00 0.00 0.00 0.01 0.00 0.02 0.01
-1.0: 0.18 0.00 0.08 0.00 0.02 0.02 0.14 0.03
-0.8: 0.37 0.00 0.16 0.00 0.05 0.04 0.29 0.09
-0.6: 0.43 0.00 0.25 0.00 0.03 0.06 0.38 0.05
-0.4: 0.24 0.00 0.12 0.00 0.03 0.03 0.20 0.04
-0.2: 0.36 0.00 0.13 0.00 0.06 0.04 0.26 0.10
0.0: 0.18 0.00 0.07 0.00 0.03 0.02 0.14 0.04
0.2: 0.01 0.00 0.00 0.00 0.00 0.00 0.01 0.00
2.4: 0.02 0.00 0.01 0.00 0.00 0.00 0.02 0.00
2.6: 0.07 0.00 0.06 0.00 0.00 0.01 0.07 0.00
2.8: 0.08 0.00 0.06 0.00 0.00 0.01 0.08 0.00
3.0: 0.14 0.00 0.06 0.00 0.01 0.01 0.11 0.03
3.2: 0.20 0.01 0.05 0.00 0.03 0.01 0.13 0.07
3.4: 0.34 0.01 0.18 0.00 0.03 0.03 0.23 0.11
3.6: 0.45 0.01 0.29 0.00 0.02 0.04 0.19 0.26
3.8: 0.51 0.04 0.31 0.00 0.02 0.04 0.12 0.40
4.0: 0.46 0.09 0.23 0.00 0.02 0.03 0.09 0.37
4.2: 0.58 0.19 0.17 0.00 0.03 0.03 0.18 0.40
4.4: 0.66 0.24 0.16 0.00 0.04 0.04 0.25 0.40
4.6: 0.77 0.38 0.12 0.00 0.03 0.05 0.33 0.44
4.8: 0.62 0.27 0.12 0.00 0.03 0.05 0.22 0.40
5.0: 0.52 0.20 0.10 0.00 0.03 0.04 0.19 0.32
5.2: 0.23 0.11 0.04 0.00 0.01 0.02 0.10 0.13
5.4: 0.07 0.05 0.01 0.00 0.00 0.01 0.02 0.05
5.6: 0.22 0.15 0.01 0.01 0.00 0.02 0.13 0.09
5.8: 0.17 0.12 0.01 0.00 0.00 0.01 0.08 0.10
6.0: 0.26 0.18 0.01 0.01 0.00 0.02 0.13 0.13
6.2: 0.07 0.04 0.00 0.00 0.00 0.01 0.03 0.04
6.4: 0.17 0.07 0.00 0.02 0.00 0.01 0.10 0.07
6.6: 0.31 0.12 0.00 0.06 0.00 0.02 0.16 0.15
6.8: 0.42 0.09 0.00 0.15 0.00 0.02 0.21 0.21
7.0: 0.49 0.08 0.00 0.21 0.00 0.03 0.25 0.24
7.2: 0.63 0.06 0.00 0.32 0.00 0.04 0.32 0.31
7.4: 0.67 0.03 0.00 0.39 0.00 0.04 0.33 0.34
7.6: 0.56 0.02 0.00 0.33 0.00 0.03 0.28 0.28
7.8: 0.54 0.01 0.00 0.31 0.00 0.03 0.26 0.28
8.0: 0.46 0.01 0.00 0.27 0.00 0.02 0.23 0.23

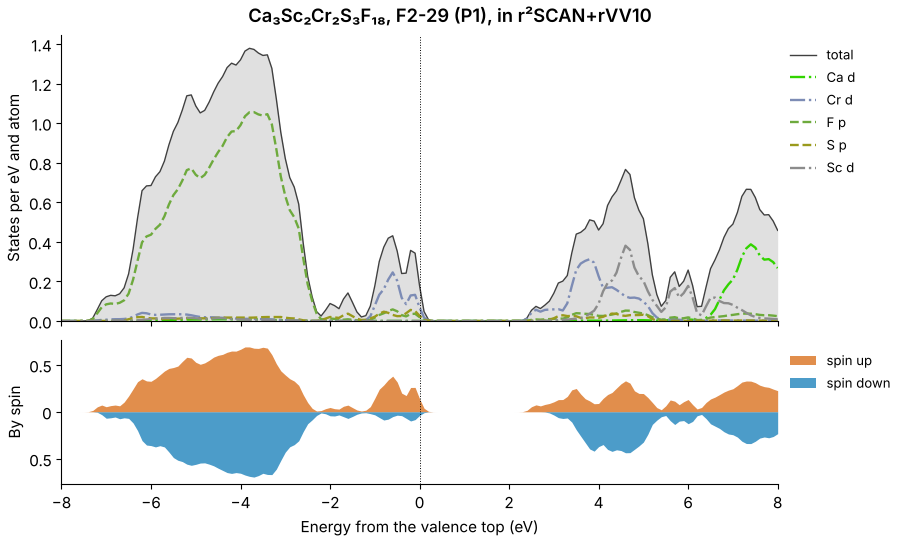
Density of states of F2-29, smeared by 0.1 eV. The gap on the k-mesh is 2.57 eV. The valence top has most weight on S p, and the conduction bottom on Cr d. No bands along a path were calculated for this cell of 56 atoms.

F2-5, an ordering of polymorph F2, has 56 atoms in the cell that was calculated.
Its relaxation, from the learned potential's structure, with the volume in Å³/atom, the pressure in GPa, the largest force in eV/Å and the energy in meV/atom above the last step's:
14.331 +0.05 0.196 +0.55
14.046 +1.14 0.196 +0.88
14.231 +0.01 0.059 -0.02
14.232 -0.08 0.040 0.00
Relaxed:
P1; a 6.149, b 11.293, c 11.835, α 80.3, β 81.8, γ 82.5
Ca 0.881 0.824 0.028
Ca 0.632 0.185 0.015
Ca 0.568 0.332 0.730
Ca 0.135 0.689 0.285
Ca 0.641 0.590 0.424
Ca 0.158 0.416 0.565
Sc 0.383 0.015 0.863
Sc 0.070 0.050 0.169
Sc 0.903 0.222 0.441
Sc 0.449 0.356 0.275
Cr 0.456 0.094 0.537
Cr 0.934 0.524 0.118
Cr 0.086 0.316 0.909
Cr 0.567 0.894 0.318
S 0.990 0.767 0.580
S 0.430 0.663 0.881
S 0.658 0.733 0.620
S 0.127 0.668 0.828
S 0.060 0.832 0.716
S 0.657 0.593 0.758
F 0.989 0.227 0.058
F 0.340 0.061 0.034
F 0.021 0.462 0.974
F 0.516 0.949 0.470
F 0.558 0.191 0.393
F 0.180 0.422 0.187
F 0.715 0.377 0.382
F 0.176 0.327 0.404
F 0.161 0.904 0.910
F 0.631 0.902 0.909
F 0.868 0.307 0.590
F 0.993 0.565 0.458
F 0.466 0.230 0.180
F 0.704 0.415 0.157
F 0.477 0.479 0.577
F 0.390 0.527 0.324
F 0.178 0.397 0.757
F 0.387 0.761 0.376
F 0.313 0.000 0.274
F 0.794 0.327 0.872
F 0.772 0.011 0.268
F 0.381 0.320 0.930
F 0.611 0.840 0.176
F 0.154 0.169 0.846
F 0.804 0.779 0.365
F 0.602 0.142 0.830
F 0.160 0.108 0.506
F 0.999 0.176 0.285
F 0.738 0.641 0.045
F 0.757 0.091 0.556
F 0.126 0.650 0.096
F 0.400 0.010 0.691
F 0.102 0.868 0.170
F 0.872 0.026 0.048
F 0.845 0.588 0.256
F 0.401 0.242 0.604
Ca has 6 to 8 S/F at 2.16–3.15 Å (uncounted ones from 3.13); Sc has 6 or 7 F at 1.93–2.35 Å; Cr has 6 F at 1.85–1.97 Å; S–S contacts of 2.00–2.12 Å.
By those neighbours, the Ca polyhedra share corners, edges and faces with one another and form sheets; the Sc polyhedra share corners and edges with one another and form chains; the Cr polyhedra share corners with one another and form isolated groups. All the bonds between cations and anions together form isolated groups and a three-dimensional network.

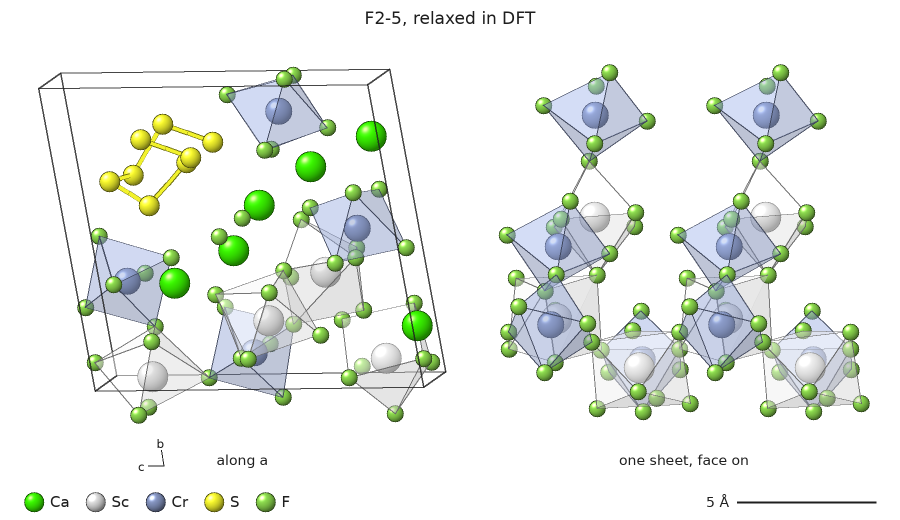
F2-5, relaxed in DFT, seen along a (left) and as one sheet, face on (right), with its conventional cell outlined. Polyhedra are drawn round Sc and Cr, and the bonds of Ca are left out.

Volume 14.23 Å³/atom. Energy +5.5 meV/atom above DFT's lowest, where the learned potential had +6.9 above its own lowest of these.
On the final k-mesh, 4×2×2, the largest force is 0.049 eV/Å.
The gap is 2.39 eV, and direct to within 0.005 eV.
The valence top lies at k = (0.000, 0.500, 0.000) in the calculated cell's axes in the up spin, and is 86% S p and 8% F p. Its inverse masses along x, y and z are 1.22, 0.01 and 0.04 per electron mass.
The conduction bottom lies at k = (0.500, 0.000, 0.500) in the calculated cell's axes in the up spin, and is 81% Cr d and 12% F p. Its inverse masses along x, y and z are 0.02, 0.01 and 0.04 per electron mass.
The net moment's size is 12.00 μB for the 56 atoms, with Cr 2.69 in the atoms' spheres.
The relaxation and the bands in r²SCAN+rVV10 took 17601 s on 16 CPU cores (AMD EPYC).
The density of states per eV and atom, smeared by 0.1 eV, against the energy in eV from the valence top. An orbital's share counts only what lies in the atoms' spheres. Energies with no states are left out. Columns: total, F p, S p, Ca d, Sc d, Cr d, up, down.
-7.2: 0.07 0.05 0.00 0.00 0.00 0.00 0.06 0.01
-7.0: 0.27 0.18 0.00 0.00 0.00 0.01 0.16 0.11
-6.8: 0.41 0.28 0.00 0.00 0.00 0.03 0.24 0.17
-6.6: 0.62 0.39 0.01 0.00 0.01 0.04 0.34 0.29
-6.4: 0.85 0.53 0.02 0.00 0.01 0.05 0.49 0.37
-6.2: 1.03 0.67 0.02 0.01 0.02 0.05 0.54 0.49
-6.0: 1.15 0.76 0.01 0.01 0.02 0.04 0.55 0.60
-5.8: 1.03 0.69 0.01 0.01 0.01 0.03 0.48 0.55
-5.6: 1.01 0.69 0.01 0.01 0.01 0.03 0.51 0.51
-5.4: 1.00 0.68 0.01 0.01 0.01 0.02 0.48 0.52
-5.2: 0.94 0.65 0.02 0.01 0.01 0.02 0.45 0.49
-5.0: 1.07 0.76 0.02 0.01 0.01 0.01 0.54 0.53
-4.8: 1.27 0.93 0.02 0.01 0.01 0.01 0.64 0.63
-4.6: 1.39 1.04 0.02 0.01 0.01 0.01 0.70 0.69
-4.4: 1.43 1.09 0.01 0.01 0.01 0.01 0.71 0.71
-4.2: 1.40 1.09 0.01 0.01 0.01 0.01 0.69 0.71
-4.0: 1.47 1.16 0.01 0.01 0.00 0.01 0.74 0.73
-3.8: 1.41 1.12 0.01 0.01 0.00 0.01 0.68 0.73
-3.6: 1.09 0.85 0.02 0.00 0.00 0.01 0.53 0.55
-3.4: 0.85 0.65 0.02 0.00 0.00 0.00 0.42 0.43
-3.2: 0.44 0.30 0.02 0.00 0.00 0.00 0.17 0.26
-3.0: 0.14 0.07 0.02 0.00 0.00 0.00 0.05 0.09
-2.8: 0.01 0.00 0.00 0.00 0.00 0.00 0.00 0.01
-2.6: 0.02 0.00 0.00 0.00 0.00 0.00 0.01 0.01
-2.4: 0.10 0.01 0.03 0.00 0.00 0.00 0.05 0.05
-2.2: 0.06 0.00 0.02 0.00 0.00 0.00 0.03 0.03
-2.0: 0.14 0.01 0.04 0.00 0.00 0.00 0.07 0.07
-1.8: 0.04 0.00 0.01 0.00 0.00 0.00 0.02 0.02
-1.4: 0.10 0.01 0.01 0.00 0.00 0.05 0.08 0.01
-1.2: 0.47 0.06 0.03 0.00 0.00 0.28 0.42 0.05
-1.0: 0.30 0.03 0.04 0.00 0.00 0.13 0.24 0.06
-0.8: 0.38 0.05 0.02 0.00 0.00 0.23 0.33 0.04
-0.6: 0.21 0.03 0.02 0.00 0.00 0.11 0.19 0.03
-0.4: 0.18 0.01 0.05 0.00 0.00 0.01 0.09 0.09
-0.2: 0.09 0.00 0.03 0.00 0.00 0.00 0.05 0.05
0.0: 0.04 0.00 0.01 0.00 0.00 0.00 0.02 0.02
2.2: 0.01 0.00 0.00 0.00 0.00 0.01 0.01 0.00
2.4: 0.13 0.01 0.00 0.00 0.00 0.10 0.13 0.00
2.6: 0.11 0.01 0.00 0.00 0.00 0.08 0.11 0.00
2.8: 0.24 0.02 0.01 0.00 0.01 0.13 0.21 0.03
3.0: 0.29 0.02 0.04 0.00 0.01 0.09 0.17 0.11
3.2: 0.50 0.03 0.03 0.00 0.03 0.28 0.16 0.34
3.4: 0.52 0.04 0.01 0.00 0.08 0.31 0.13 0.39
3.6: 0.63 0.03 0.02 0.00 0.21 0.21 0.19 0.44
3.8: 0.79 0.05 0.03 0.00 0.29 0.22 0.31 0.48
4.0: 0.63 0.04 0.03 0.00 0.21 0.18 0.19 0.45
4.2: 0.49 0.04 0.02 0.00 0.18 0.13 0.17 0.32
4.4: 0.60 0.04 0.03 0.00 0.30 0.07 0.26 0.34
4.6: 0.51 0.04 0.02 0.00 0.25 0.09 0.19 0.32
4.8: 0.26 0.02 0.03 0.00 0.08 0.03 0.10 0.16
5.0: 0.16 0.01 0.00 0.00 0.10 0.01 0.09 0.07
5.2: 0.20 0.02 0.00 0.00 0.13 0.01 0.11 0.09
5.4: 0.27 0.02 0.00 0.01 0.17 0.01 0.14 0.13
5.6: 0.28 0.02 0.00 0.02 0.14 0.01 0.13 0.15
5.8: 0.23 0.02 0.00 0.02 0.11 0.01 0.11 0.13
6.0: 0.21 0.02 0.00 0.05 0.06 0.00 0.11 0.11
6.2: 0.31 0.02 0.00 0.08 0.09 0.00 0.16 0.15
6.4: 0.40 0.02 0.00 0.15 0.06 0.00 0.20 0.20
6.6: 0.55 0.03 0.00 0.26 0.05 0.00 0.27 0.27
6.8: 0.53 0.03 0.00 0.27 0.04 0.00 0.26 0.27
7.0: 0.53 0.03 0.00 0.29 0.02 0.00 0.27 0.27
7.2: 0.49 0.02 0.00 0.25 0.01 0.00 0.24 0.25
7.4: 0.53 0.03 0.00 0.30 0.01 0.00 0.27 0.26

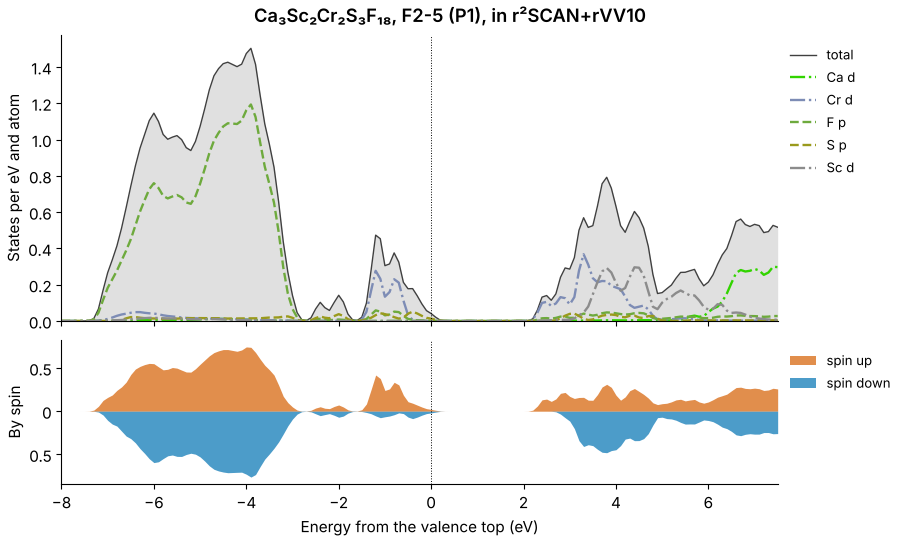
Density of states of F2-5, smeared by 0.1 eV. The gap on the k-mesh is 2.39 eV. The valence top has most weight on S p, and the conduction bottom on Cr d. No bands along a path were calculated for this cell of 56 atoms.

S233, an ordered state, has 56 atoms in the cell that was calculated.
Its relaxation, from the learned potential's structure, with the volume in Å³/atom, the pressure in GPa, the largest force in eV/Å and the energy in meV/atom above the last step's:
14.423 +0.09 0.236 +0.84
14.137 +1.09 0.224 +0.93
14.284 -0.01 0.144 +0.08
14.270 -0.01 0.107 +0.20
14.281 +0.06 0.025 0.00
Relaxed:
P1; a 6.374, b 10.949, c 11.878, α 102.3, β 98.2, γ 92.2
Ca 0.911 0.910 0.188
Ca 0.360 0.776 0.011
Ca 0.383 0.654 0.716
Ca 0.804 0.264 0.261
Ca 0.554 0.630 0.253
Ca 0.748 0.515 0.536
Sc 0.657 0.973 0.875
Sc 0.214 0.126 0.052
Sc 0.002 0.452 0.083
Sc 0.460 0.117 0.363
Cr 0.575 0.872 0.539
Cr 0.861 0.658 0.882
Cr 0.049 0.742 0.463
Cr 0.252 0.436 0.395
S 0.037 0.377 0.682
S 0.462 0.336 0.829
S 0.117 0.083 0.697
S 0.734 0.245 0.839
S 0.809 0.251 0.673
S 0.301 0.211 0.674
F 0.837 0.571 0.171
F 0.207 0.008 0.312
F 0.904 0.506 0.934
F 0.552 0.034 0.497
F 0.510 0.801 0.382
F 0.143 0.653 0.844
F 0.229 0.612 0.393
F 0.807 0.631 0.407
F 0.959 0.053 0.928
F 0.444 0.093 0.947
F 0.070 0.660 0.595
F 0.973 0.418 0.424
F 0.006 0.799 0.326
F 0.232 0.955 0.081
F 0.725 0.572 0.729
F 0.521 0.455 0.345
F 0.390 0.480 0.554
F 0.252 0.261 0.394
F 0.662 0.269 0.433
F 0.400 0.847 0.833
F 0.713 0.057 0.290
F 0.574 0.652 0.911
F 0.437 0.186 0.202
F 0.816 0.810 0.832
F 0.993 0.130 0.158
F 0.992 0.747 0.033
F 0.874 0.866 0.533
F 0.269 0.569 0.112
F 0.763 0.331 0.095
F 0.279 0.859 0.547
F 0.164 0.297 0.022
F 0.634 0.961 0.701
F 0.598 0.782 0.164
F 0.672 0.926 0.028
F 0.119 0.394 0.237
F 0.579 0.714 0.585
Ca has 6 to 8 S/F at 2.18–3.01 Å (uncounted ones from 2.71); Sc has 6 F at 1.91–2.20 Å; Cr has 6 F at 1.84–1.98 Å; S–S contacts of 1.89–2.15 Å.
By those neighbours, the Ca polyhedra share corners, edges and faces with one another and form a three-dimensional network; the Sc polyhedra share corners with one another and form chains; the Cr polyhedra share corners with one another and form isolated groups and chains. All the bonds between cations and anions together form isolated groups and a three-dimensional network.

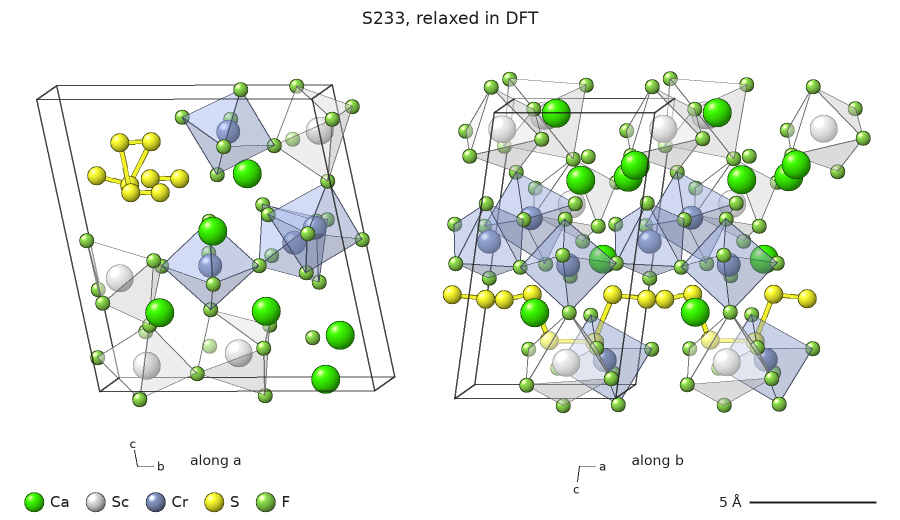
S233, relaxed in DFT, seen along a (left) and along b (right), with its conventional cell outlined. Polyhedra are drawn round Sc and Cr, and the bonds of Ca are left out.

Volume 14.28 Å³/atom. Energy +13.1 meV/atom above DFT's lowest, where the learned potential had +16.6 above its own lowest of these.
On the final k-mesh, 4×2×2, the largest force is 0.032 eV/Å.
The gap is 2.47 eV, and the smallest direct one 2.50 eV.
The valence top lies at k = (0.500, 0.500, 0.500) in the calculated cell's axes in the up spin, and is 58% S p, 24% Cr d and 16% F p. Its inverse masses along x, y and z are 0.04, 0.00 and 0.00 per electron mass.
The conduction bottom lies at k = (0.000, 0.000, 0.000) in the calculated cell's axes in the up spin, and is 86% S p, 5% S s and 3% F p. Its inverse masses along x, y and z are 0.54, 0.01 and 0.00 per electron mass.
The net moment's size is 12.00 μB for the 56 atoms, with Cr 2.69 in the atoms' spheres.
The relaxation and the bands in r²SCAN+rVV10 took 34913 s on 16 CPU cores (Intel(R) Xeon(R) Processor).
The density of states per eV and atom, smeared by 0.1 eV, against the energy in eV from the valence top. An orbital's share counts only what lies in the atoms' spheres. Energies with no states are left out. Columns: total, F p, S p, Ca d, Sc d, Cr d, up, down.
-7.0: 0.03 0.02 0.00 0.00 0.00 0.00 0.03 0.00
-6.8: 0.16 0.11 0.00 0.00 0.00 0.01 0.11 0.06
-6.6: 0.23 0.15 0.00 0.00 0.00 0.02 0.12 0.10
-6.4: 0.36 0.22 0.01 0.00 0.00 0.02 0.21 0.15
-6.2: 0.53 0.32 0.01 0.00 0.00 0.04 0.32 0.21
-6.0: 0.77 0.48 0.02 0.00 0.01 0.05 0.44 0.33
-5.8: 0.98 0.62 0.02 0.00 0.01 0.05 0.48 0.49
-5.6: 1.02 0.66 0.02 0.01 0.02 0.04 0.50 0.52
-5.4: 1.05 0.68 0.02 0.01 0.02 0.03 0.51 0.54
-5.2: 1.06 0.70 0.02 0.01 0.01 0.03 0.49 0.57
-5.0: 0.95 0.64 0.02 0.01 0.01 0.02 0.44 0.51
-4.8: 1.07 0.73 0.02 0.01 0.02 0.01 0.54 0.53
-4.6: 1.18 0.83 0.02 0.01 0.02 0.01 0.59 0.59
-4.4: 1.12 0.81 0.02 0.01 0.01 0.01 0.57 0.55
-4.2: 1.22 0.90 0.02 0.01 0.01 0.01 0.62 0.60
-4.0: 1.41 1.07 0.02 0.01 0.01 0.01 0.71 0.69
-3.8: 1.42 1.10 0.01 0.01 0.01 0.01 0.70 0.71
-3.6: 1.51 1.19 0.01 0.01 0.00 0.01 0.75 0.76
-3.4: 1.43 1.12 0.02 0.01 0.00 0.01 0.70 0.73
-3.2: 1.23 0.97 0.02 0.00 0.00 0.01 0.62 0.62
-3.0: 0.88 0.68 0.02 0.00 0.00 0.00 0.39 0.48
-2.8: 0.43 0.32 0.01 0.00 0.00 0.00 0.20 0.23
-2.6: 0.28 0.23 0.00 0.00 0.00 0.00 0.12 0.16
-2.4: 0.05 0.04 0.00 0.00 0.00 0.00 0.02 0.03
-2.0: 0.02 0.00 0.01 0.00 0.00 0.00 0.01 0.01
-1.8: 0.13 0.01 0.03 0.00 0.00 0.00 0.07 0.07
-1.6: 0.04 0.00 0.01 0.00 0.00 0.00 0.02 0.02
-1.4: 0.06 0.00 0.02 0.00 0.00 0.00 0.03 0.03
-1.2: 0.08 0.01 0.02 0.00 0.00 0.01 0.05 0.04
-1.0: 0.28 0.03 0.03 0.00 0.00 0.13 0.23 0.05
-0.8: 0.43 0.04 0.07 0.00 0.00 0.16 0.31 0.12
-0.6: 0.40 0.05 0.02 0.00 0.00 0.25 0.37 0.04
-0.4: 0.33 0.05 0.02 0.00 0.00 0.19 0.30 0.04
-0.2: 0.20 0.02 0.03 0.00 0.00 0.07 0.15 0.06
0.0: 0.15 0.01 0.04 0.00 0.00 0.01 0.08 0.07
0.2: 0.01 0.00 0.00 0.00 0.00 0.00 0.01 0.00
2.4: 0.06 0.00 0.02 0.00 0.00 0.01 0.04 0.03
2.6: 0.18 0.01 0.04 0.00 0.00 0.05 0.12 0.06
2.8: 0.04 0.00 0.00 0.00 0.00 0.02 0.03 0.00
3.0: 0.15 0.01 0.01 0.00 0.00 0.08 0.13 0.02
3.2: 0.31 0.03 0.03 0.00 0.01 0.14 0.24 0.07
3.4: 0.34 0.03 0.02 0.00 0.01 0.20 0.23 0.11
3.6: 0.38 0.02 0.02 0.00 0.01 0.23 0.11 0.28
3.8: 0.42 0.03 0.01 0.00 0.02 0.29 0.08 0.35
4.0: 0.47 0.03 0.02 0.00 0.04 0.28 0.07 0.40
4.2: 0.44 0.02 0.01 0.00 0.14 0.16 0.12 0.32
4.4: 0.61 0.04 0.01 0.00 0.28 0.14 0.23 0.39
4.6: 0.74 0.05 0.01 0.01 0.37 0.14 0.31 0.44
4.8: 0.77 0.06 0.01 0.01 0.43 0.11 0.32 0.45
5.0: 0.51 0.04 0.02 0.01 0.26 0.06 0.20 0.31
5.2: 0.11 0.01 0.00 0.00 0.02 0.04 0.02 0.09
5.4: 0.01 0.00 0.00 0.00 0.00 0.00 0.00 0.01
5.6: 0.07 0.00 0.01 0.00 0.01 0.00 0.04 0.03
5.8: 0.22 0.01 0.02 0.01 0.08 0.00 0.12 0.10
6.0: 0.23 0.01 0.01 0.01 0.13 0.01 0.12 0.11
6.2: 0.20 0.01 0.00 0.01 0.10 0.00 0.10 0.10
6.4: 0.29 0.02 0.00 0.04 0.11 0.00 0.15 0.14
6.6: 0.42 0.03 0.00 0.09 0.15 0.00 0.20 0.22
6.8: 0.44 0.03 0.00 0.14 0.11 0.00 0.22 0.22
7.0: 0.59 0.04 0.01 0.23 0.10 0.00 0.29 0.29
7.2: 0.58 0.03 0.01 0.27 0.06 0.00 0.29 0.30
7.4: 0.54 0.03 0.00 0.29 0.04 0.00 0.27 0.27
7.6: 0.59 0.03 0.00 0.33 0.02 0.00 0.29 0.29
7.8: 0.67 0.04 0.00 0.39 0.02 0.00 0.33 0.34

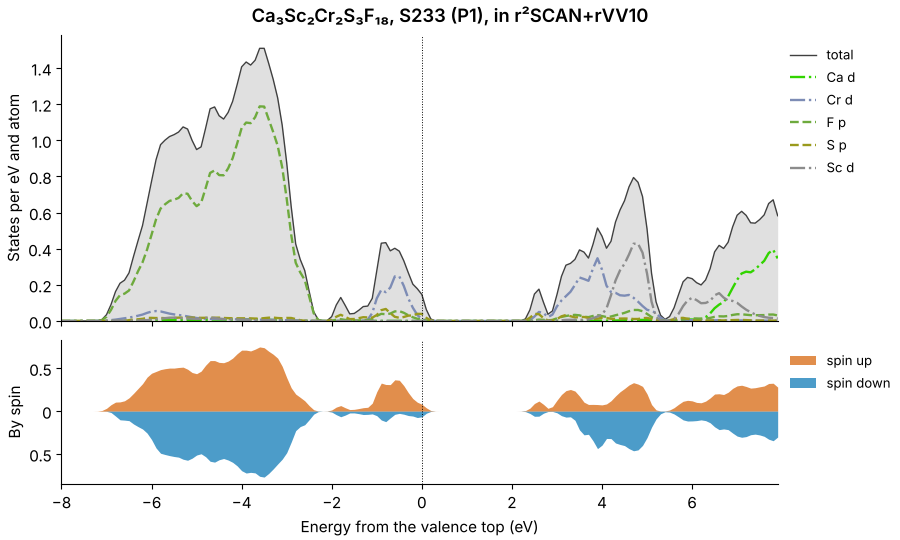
Density of states of S233, smeared by 0.1 eV. The gap on the k-mesh is 2.47 eV. The valence top has most weight on S p, and the conduction bottom on S p. No bands along a path were calculated for this cell of 56 atoms.

S971, an ordered state, has 56 atoms in the cell that was calculated.
Its relaxation, from the learned potential's structure, with the volume in Å³/atom, the pressure in GPa, the largest force in eV/Å and the energy in meV/atom above the last step's:
15.239 +0.02 0.223 +1.98
14.936 +0.62 0.209 +1.23
14.862 -0.05 0.107 +0.50
14.868 +0.04 0.052 +0.33
14.851 +0.02 0.044 +0.21
14.799 +0.02 0.050 +0.13
14.821 +0.02 0.052 +0.06
14.803 +0.02 0.025 0.00
Relaxed:
P1; a 7.431, b 8.903, c 12.842, α 91.2, β 102.4, γ 92.0
Ca 0.177 0.065 0.261
Ca 0.654 0.824 0.358
Ca 0.908 0.404 0.316
Ca 0.422 0.465 0.368
Ca 0.021 0.882 0.641
Ca 0.497 0.101 0.636
Sc 0.893 0.721 0.067
Sc 0.368 0.335 0.055
Sc 0.395 0.708 0.083
Sc 0.866 0.346 0.049
Cr 0.794 0.017 0.860
Cr 0.297 0.999 0.868
Cr 0.685 0.160 0.427
Cr 0.193 0.761 0.461
S 0.567 0.643 0.712
S 0.049 0.328 0.711
S 0.978 0.528 0.755
S 0.471 0.441 0.749
S 0.768 0.597 0.630
S 0.254 0.365 0.625
F 0.319 0.175 0.145
F 0.692 0.579 0.341
F 0.097 0.355 0.996
F 0.002 0.910 0.132
F 0.200 0.819 0.804
F 0.746 0.178 0.768
F 0.060 0.042 0.900
F 0.528 0.981 0.820
F 0.737 0.022 0.544
F 0.811 0.044 0.342
F 0.610 0.293 0.315
F 0.137 0.567 0.394
F 0.404 0.812 0.219
F 0.957 0.237 0.181
F 0.545 0.273 0.509
F 0.192 0.693 0.599
F 0.956 0.532 0.162
F 0.673 0.730 0.134
F 0.416 0.535 0.985
F 0.784 0.532 0.971
F 0.808 0.904 0.738
F 0.228 0.069 0.727
F 0.201 0.289 0.349
F 0.142 0.844 0.328
F 0.387 0.195 0.933
F 0.791 0.838 0.940
F 0.940 0.802 0.466
F 0.472 0.031 0.374
F 0.774 0.151 0.975
F 0.393 0.898 0.999
F 0.641 0.352 0.112
F 0.127 0.685 0.021
F 0.263 0.953 0.536
F 0.895 0.289 0.468
F 0.444 0.713 0.449
F 0.360 0.506 0.172
Ca has 6 to 8 S/F at 2.19–3.09 Å (uncounted ones from 2.88); Sc has 6 F at 1.93–2.19 Å; Cr has 6 F at 1.84–1.96 Å; S–S contacts of 1.98–2.11 Å.
By those neighbours, the Ca polyhedra share corners and edges with one another and form sheets; the Sc polyhedra share corners and edges with one another and form chains; the Cr polyhedra share corners with one another and form isolated groups and chains. All the bonds between cations and anions together form isolated groups and a three-dimensional network.

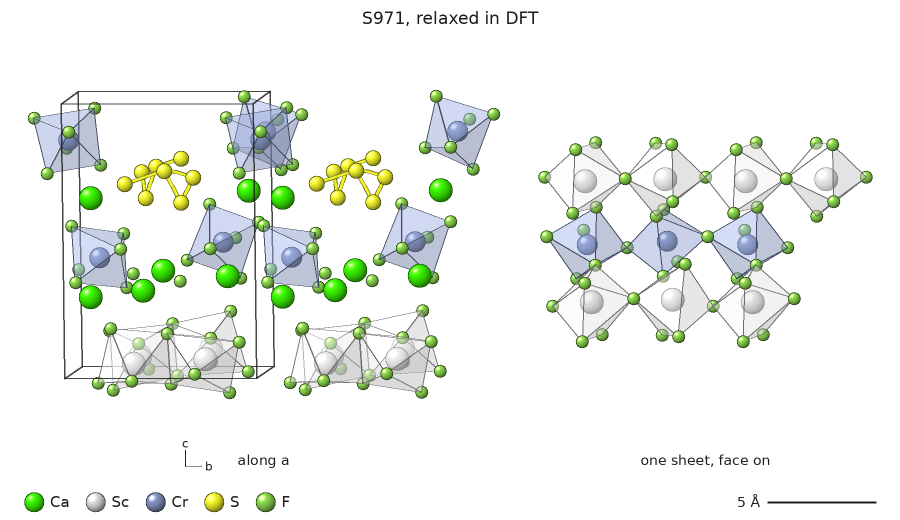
S971, relaxed in DFT, seen along a (left) and as one sheet, face on (right), with its conventional cell outlined. Polyhedra are drawn round Sc and Cr, and the bonds of Ca are left out.

Volume 14.80 Å³/atom. Energy +35.2 meV/atom above DFT's lowest, where the learned potential had +33.2 above its own lowest of these.
On the final k-mesh, 3×3×2, the largest force is 0.024 eV/Å.
The gap is 1.71 eV, and direct.
The valence top lies at k = (0.000, 0.000, 0.000) in the calculated cell's axes in the up spin, and is 86% S p, 9% F p and 3% Cr d. Its inverse masses along x, y and z are 0.94, 0.06 and 0.00 per electron mass.
The conduction bottom lies at k = (0.000, 0.000, 0.000) in the calculated cell's axes in the up spin, and is 88% Cr d and 8% F p. Its inverse masses along x, y and z are 1.38, 0.01 and 0.00 per electron mass.
The net moment's size is 12.00 μB for the 56 atoms, with Cr 2.68 to 2.69 in the atoms' spheres.
The relaxation and the bands in r²SCAN+rVV10 took 29552 s on 16 CPU cores (AMD EPYC).
The density of states per eV and atom, smeared by 0.1 eV, against the energy in eV from the valence top. An orbital's share counts only what lies in the atoms' spheres. Energies with no states are left out. Columns: total, F p, S p, Ca d, Sc d, Cr d, up, down.
-7.8: 0.01 0.01 0.00 0.00 0.00 0.00 0.01 0.00
-7.6: 0.05 0.03 0.00 0.00 0.00 0.00 0.03 0.02
-7.4: 0.08 0.06 0.00 0.00 0.00 0.01 0.04 0.04
-7.2: 0.04 0.03 0.00 0.00 0.00 0.00 0.01 0.03
-7.0: 0.15 0.11 0.00 0.00 0.01 0.00 0.10 0.05
-6.8: 0.43 0.28 0.01 0.00 0.01 0.02 0.26 0.16
-6.6: 0.67 0.44 0.01 0.00 0.02 0.03 0.37 0.31
-6.4: 0.66 0.42 0.01 0.00 0.01 0.03 0.33 0.33
-6.2: 0.82 0.52 0.02 0.00 0.01 0.03 0.45 0.37
-6.0: 1.20 0.79 0.01 0.01 0.02 0.05 0.64 0.55
-5.8: 1.29 0.87 0.01 0.01 0.02 0.05 0.66 0.63
-5.6: 1.25 0.85 0.01 0.01 0.01 0.04 0.60 0.64
-5.4: 1.19 0.81 0.02 0.01 0.01 0.03 0.56 0.62
-5.2: 1.18 0.82 0.02 0.01 0.01 0.02 0.56 0.62
-5.0: 1.03 0.73 0.02 0.01 0.01 0.02 0.47 0.56
-4.8: 0.97 0.70 0.02 0.00 0.01 0.01 0.48 0.49
-4.6: 1.31 0.98 0.02 0.01 0.01 0.01 0.67 0.63
-4.4: 1.52 1.17 0.02 0.01 0.01 0.01 0.76 0.76
-4.2: 1.52 1.19 0.01 0.01 0.00 0.01 0.75 0.77
-4.0: 1.40 1.09 0.02 0.01 0.00 0.01 0.71 0.69
-3.8: 1.16 0.89 0.02 0.01 0.00 0.01 0.57 0.59
-3.6: 0.97 0.75 0.02 0.01 0.00 0.00 0.47 0.51
-3.4: 0.78 0.58 0.02 0.00 0.00 0.01 0.40 0.38
-3.2: 0.51 0.35 0.02 0.00 0.00 0.00 0.21 0.30
-3.0: 0.17 0.12 0.01 0.00 0.00 0.00 0.05 0.11
-2.2: 0.05 0.00 0.01 0.00 0.00 0.00 0.03 0.02
-2.0: 0.10 0.01 0.03 0.00 0.00 0.00 0.05 0.05
-1.8: 0.14 0.01 0.04 0.00 0.00 0.00 0.07 0.07
-1.6: 0.23 0.01 0.05 0.00 0.00 0.03 0.13 0.10
-1.4: 0.15 0.02 0.01 0.00 0.00 0.08 0.12 0.03
-1.2: 0.18 0.03 0.00 0.00 0.00 0.13 0.18 0.00
-1.0: 0.27 0.04 0.02 0.00 0.00 0.17 0.25 0.03
-0.8: 0.28 0.03 0.02 0.00 0.00 0.16 0.25 0.04
-0.6: 0.29 0.04 0.02 0.00 0.00 0.16 0.25 0.03
-0.4: 0.26 0.02 0.05 0.00 0.00 0.07 0.17 0.09
-0.2: 0.13 0.01 0.03 0.00 0.00 0.01 0.07 0.05
0.0: 0.05 0.00 0.02 0.00 0.00 0.00 0.03 0.03
0.2: 0.01 0.00 0.00 0.00 0.00 0.00 0.00 0.00
1.6: 0.01 0.00 0.00 0.00 0.00 0.01 0.01 0.00
1.8: 0.02 0.00 0.00 0.00 0.00 0.01 0.02 0.00
2.0: 0.03 0.00 0.00 0.00 0.00 0.03 0.03 0.00
2.2: 0.03 0.00 0.00 0.00 0.00 0.02 0.03 0.00
2.6: 0.06 0.01 0.00 0.00 0.00 0.04 0.06 0.00
2.8: 0.22 0.02 0.01 0.00 0.01 0.14 0.19 0.03
3.0: 0.35 0.02 0.03 0.00 0.01 0.19 0.18 0.17
3.2: 0.36 0.03 0.02 0.00 0.01 0.20 0.14 0.22
3.4: 0.47 0.03 0.03 0.00 0.03 0.25 0.15 0.31
3.6: 0.66 0.04 0.04 0.00 0.17 0.23 0.26 0.40
3.8: 0.92 0.06 0.03 0.00 0.34 0.27 0.30 0.62
4.0: 0.88 0.06 0.03 0.00 0.41 0.16 0.36 0.52
4.2: 0.78 0.06 0.03 0.01 0.39 0.11 0.35 0.43
4.4: 0.48 0.04 0.02 0.00 0.18 0.11 0.15 0.33
4.6: 0.26 0.02 0.02 0.01 0.03 0.10 0.06 0.20
4.8: 0.18 0.02 0.01 0.01 0.00 0.09 0.03 0.15
5.0: 0.03 0.00 0.00 0.00 0.00 0.01 0.01 0.02
5.2: 0.06 0.00 0.00 0.00 0.02 0.00 0.04 0.02
5.4: 0.19 0.01 0.00 0.01 0.10 0.00 0.10 0.09
5.6: 0.28 0.02 0.00 0.03 0.14 0.00 0.14 0.14
5.8: 0.38 0.02 0.00 0.08 0.13 0.00 0.19 0.19
6.0: 0.49 0.03 0.01 0.16 0.13 0.00 0.25 0.24
6.2: 0.59 0.04 0.01 0.23 0.12 0.00 0.30 0.29
6.4: 0.60 0.04 0.01 0.25 0.10 0.00 0.29 0.31
6.6: 0.50 0.03 0.00 0.23 0.06 0.00 0.25 0.25
6.8: 0.48 0.03 0.00 0.24 0.05 0.00 0.24 0.24
7.0: 0.63 0.03 0.00 0.34 0.04 0.00 0.32 0.31
7.2: 0.55 0.03 0.00 0.31 0.02 0.00 0.26 0.29
7.4: 0.40 0.02 0.00 0.22 0.01 0.00 0.20 0.20

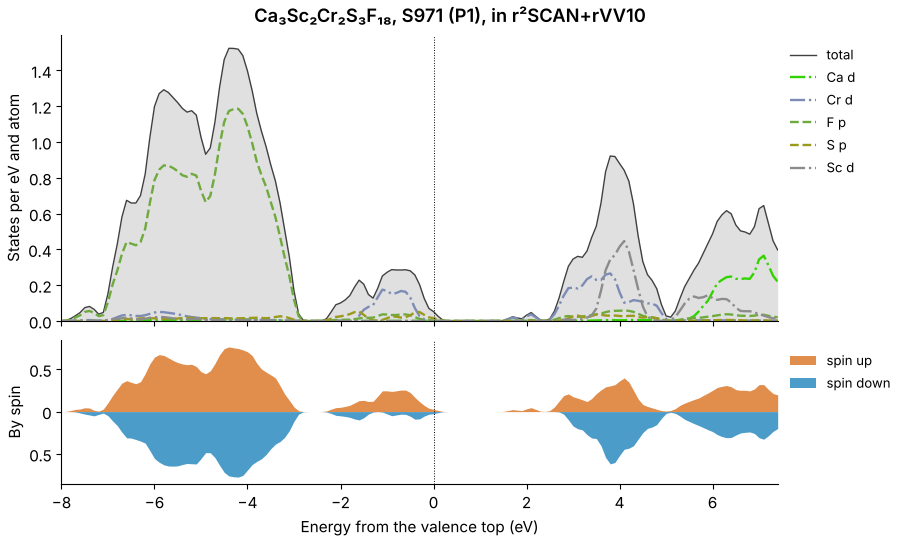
Density of states of S971, smeared by 0.1 eV. The gap on the k-mesh is 1.71 eV. The valence top has most weight on S p, and the conduction bottom on Cr d. No bands along a path were calculated for this cell of 56 atoms.
